# Charges and bonding: BaSrHgPbO4, polymorph F1

The nominal charges in BaSrHgPbO4 are Ba +2, Sr +2, Hg +2, Pb +2 and O -2.

Values are for ordering F1-1 (Cm) alone. It stands for 99% of this polymorph's weight at 300 K, which includes any orderings that have no DFT of their own.

Bader's analysis divides space at the surfaces across which the electron density has no gradient, so that each nucleus has a basin. The basins were found in the density of all electrons, rebuilt from the projector-augmented waves, with the weights of Yu and Trinkle in critic2. The smooth valence density was then added up in them, since a grid can't resolve the cusps at the nuclei.

The cell has 8 atoms, and these vectors in Å, which fix the axes x, y and z and all fractional coordinates: a₁ = (0.0000, 3.8103, 0.0000); a₂ = (-2.2664, 0.0000, 5.8441); a₃ = (6.9047, -1.9052, 0.0246). The density is that of r²SCAN+rVV10 in VASP at 600 eV, on a 6×4×4 mesh of k-points, and is tabulated on a grid of 60×90×108 points.

```
       N       E                     dE             d eps       ncg     rms          rms(c)
DAV:   1    -0.190133341431E+03   -0.19013E+03   -0.22076E+00  7072   0.168E+01    0.154E+01
DAV:   2    -0.190068823991E+03    0.64517E-01   -0.30800E-01  7704   0.838E+00    0.882E+00
DAV:   3    -0.190064404917E+03    0.44191E-02   -0.10571E-01  7440   0.401E+00    0.444E-01
DAV:   4    -0.190064191641E+03    0.21328E-03   -0.13845E-02  7672   0.131E+00    0.575E-01
DAV:   5    -0.190064276735E+03   -0.85094E-04   -0.12978E-03  8184   0.330E-01    0.359E-01
DAV:   6    -0.190064344163E+03   -0.67429E-04   -0.59035E-04  8688   0.334E-01    0.890E-02
DAV:   7    -0.190064290977E+03    0.53186E-04   -0.15523E-04  7608   0.167E-01    0.559E-02
DAV:   8    -0.190064289943E+03    0.10348E-05   -0.92487E-05  8080   0.730E-02    0.291E-02
DAV:   9    -0.190064289538E+03    0.40483E-06   -0.30975E-06  3520   0.302E-02
   1 F= -.19006429E+03 E0= -.19006429E+03  d E =-.170201E-74
```

This is critic2's table, with the atoms in order of atomic number. Volumes are in bohr³, each of 0.14818 Å³. The last column has the valence electrons in each basin, and the columns cp, ncp and mult, which label the sites, aren't used. Nor are Pop and Lap, the sums of the whole density and its Laplacian, which the cusps spoil.

```
* Integrated atomic properties
# Integrable properties 1 to 4
# Id   cp   ncp   Name  Z   mult     Volume            Pop             Lap          electrons
  1    1    1      O    8   --   1.05458006E+02  9.28213631E+00  8.02654586E-01  7.18271713E+00
  2    2    2      O    8   --   1.04725402E+02  9.16149503E+00 -4.50489263E-01  7.20188134E+00
  3    3    3      O    8   --   1.08841263E+02  9.29721252E+00 -2.09779068E-01  7.32519256E+00
  4    4    4      O    8   --   1.07265890E+02  9.26254722E+00  1.40989500E+00  7.29544869E+00
  5    5    5      Sr   38  --   1.15394127E+02  3.48413081E+01 -2.43813707E-01  8.40113299E+00
  6    6    6      Ba   56  --   1.59785558E+02  5.23800496E+01 -5.90796096E-01  8.47660913E+00
  7    7    7      Hg   80  --   1.69878300E+02  7.46862546E+01  1.42453939E+00  1.92536317E+01
  8    8    8      Pb   82  --   1.67678439E+02  7.99930534E+01 -2.14221084E+00  1.48633861E+01
------------------------------------------------------------------------------------------------
  Sum                            1.03902698E+03  2.78904057E+02 -7.34656780E-12  7.99999996E+01
```

critic2 took 2.7 s, reading the grids included, with 16 threads (Intel(R) Xeon(R) Processor).

The basins hold 80.000 of the cell's 80 valence electrons, and fill 153.97 of its 153.97 Å³. An atom's charge is the valence count that the calculation gives it, less the electrons N in its basin. Its radius is that of a sphere of the basin's volume.

| Site | Atoms | Fractional position | Valence | N | Charge (e) | Volume (Å³) | Radius (Å) |
| --- | --- | --- | --- | --- | --- | --- | --- |
| Ba | 1 | 0.362 0.051 0.724 | 10 | 8.477 | +1.523 | 23.68 | 1.78 |
| Sr | 1 | 0.127 0.226 0.253 | 10 | 8.401 | +1.599 | 17.10 | 1.60 |
| Hg | 1 | 0.627 0.713 0.253 | 20 | 19.254 | +0.746 | 25.17 | 1.82 |
| Pb | 1 | 0.882 0.567 0.765 | 16 | 14.863 | +1.137 | 24.85 | 1.81 |
| O1 | 1 | 0.552 0.378 0.104 | 6 | 7.183 | -1.183 | 15.63 | 1.55 |
| O2 | 1 | 0.706 0.050 0.413 | 6 | 7.202 | -1.202 | 15.52 | 1.55 |
| O3 | 1 | 0.955 0.929 0.910 | 6 | 7.325 | -1.325 | 16.13 | 1.57 |
| O4 | 1 | 0.288 0.584 0.577 | 6 | 7.295 | -1.295 | 15.90 | 1.56 |

For an error bar the charges were found again in r²SCAN with lighter settings: 500 eV, a 3×2×2 mesh, a grid of 48×80×90 points and no rVV10.

```
* Integrated atomic properties
# Integrable properties 1 to 4
# Id   cp   ncp   Name  Z   mult     Volume            Pop             Lap          electrons
  1    1    1      O    8   --   1.05648094E+02  9.13473820E+00 -1.61893505E+00  7.18448773E+00
  2    2    2      O    8   --   1.04883416E+02  9.36484891E+00  3.16990865E+00  7.20386928E+00
  3    3    3      O    8   --   1.08878307E+02  9.33123589E+00  7.03680952E-01  7.32724660E+00
  4    4    4      O    8   --   1.07211245E+02  9.39603055E+00  5.81622967E+00  7.29800689E+00
  5    5    5      Sr   38  --   1.15400785E+02  3.82504866E+01 -1.02978441E+00  8.40000554E+00
  6    6    6      Ba   56  --   1.59921886E+02  5.36856489E+01 -9.13754522E-01  8.47568071E+00
  7    7    7      Hg   80  --   1.69559057E+02  8.89435469E+01 -1.18004583E+00  1.92496250E+01
  8    8    8      Pb   82  --   1.67524193E+02  7.37694065E+01 -4.94729946E+00  1.48610791E+01
------------------------------------------------------------------------------------------------
  Sum                            1.03902698E+03  2.91875943E+02  5.64259750E-12  8.00000008E+01
```

critic2 took 1.5 s, reading the grids included, with 16 threads (Intel(R) Xeon(R) Processor @ 2.80GHz).

Then they were found with those settings in the hybrid HSE06.

```
       N       E                     dE             d eps       ncg     rms          rms(c)
DAV:   1    -0.574923052282E+02   -0.57492E+02   -0.33699E+00  1126   0.370E+01    0.388E+00
DAV:   2    -0.574909370032E+02    0.13682E-02   -0.25748E-01  1300   0.652E+00    0.505E+00
DAV:   3    -0.574675376029E+02    0.23399E-01   -0.39143E-02  1142   0.406E+00    0.484E+00
DAV:   4    -0.574589457437E+02    0.85919E-02   -0.16123E-02  1120   0.242E+00    0.398E+00
DAV:   5    -0.574558437872E+02    0.31020E-02   -0.50357E-03   870   0.134E+00    0.308E+00
DAV:   6    -0.574546672726E+02    0.11765E-02   -0.18806E-03   756   0.797E-01    0.241E+00
DAV:   7    -0.574542386006E+02    0.42867E-03   -0.10148E-03   728   0.515E-01    0.188E+00
DAV:   8    -0.574540610126E+02    0.17759E-03   -0.32472E-04   534   0.346E-01    0.143E+00
DAV:   9    -0.574539830163E+02    0.77996E-04   -0.18396E-04   448   0.263E-01    0.109E+00
DAV:  10    -0.574539531356E+02    0.29881E-04   -0.15781E-04   452   0.197E-01    0.838E-01
DAV:  11    -0.574539462421E+02    0.68935E-05   -0.13762E-04   440   0.164E-01    0.644E-01
DAV:  12    -0.574539475291E+02   -0.12870E-05   -0.91707E-05   434   0.147E-01    0.497E-01
DAV:  13    -0.574539507513E+02   -0.32222E-05   -0.66145E-05   432   0.130E-01    0.386E-01
DAV:  14    -0.574539555649E+02   -0.48135E-05   -0.53740E-05   422   0.105E-01
   1 F= -.57453956E+02 E0= -.57453956E+02  d E =-.147970E-17
```

```
* Integrated atomic properties
# Integrable properties 1 to 4
# Id   cp   ncp   Name  Z   mult     Volume            Pop             Lap          electrons
  1    1    1      O    8   --   1.06301486E+02  9.15694886E+00 -1.93348368E+00  7.20629672E+00
  2    2    2      O    8   --   1.05691630E+02  9.38576468E+00  3.03074181E+00  7.22465838E+00
  3    3    3      O    8   --   1.09936738E+02  9.35647662E+00  7.17599707E-01  7.35197854E+00
  4    4    4      O    8   --   1.08820421E+02  9.42802411E+00  2.97685284E+00  7.32944002E+00
  5    5    5      Sr   38  --   1.15128933E+02  3.82419480E+01 -7.42110073E-01  8.39152531E+00
  6    6    6      Ba   56  --   1.59217754E+02  5.36704901E+01 -3.63135290E-01  8.46054424E+00
  7    7    7      Hg   80  --   1.68211734E+02  8.89071108E+01  8.46503789E-01  1.92142194E+01
  8    8    8      Pb   82  --   1.65718286E+02  7.37293749E+01 -4.53296909E+00  1.48213383E+01
------------------------------------------------------------------------------------------------
  Sum                            1.03902698E+03  2.91876138E+02  1.76481052E-12  8.00000008E+01
```

The error bar is the root of the sum of the squares of the two changes in each element's mean. It covers the settings and the choice between these two functionals, and not the choice of how to divide space.

| Element | First run (e) | Lighter settings (e) | HSE06 (e) | ± |
| --- | --- | --- | --- | --- |
| Ba | +1.523 | +1.524 | +1.540 | 0.015 |
| Sr | +1.599 | +1.600 | +1.608 | 0.009 |
| Hg | +0.746 | +0.750 | +0.786 | 0.036 |
| Pb | +1.137 | +1.139 | +1.179 | 0.040 |
| O | -1.251 | -1.253 | -1.278 | 0.025 |

Hirshfeld's rule divides space otherwise. It shares the density at each point among the atoms in proportion to their free, neutral densities, and usually gives smaller charges. Here it was applied to the smooth valence density of the first run.

```
* Integrated atomic properties
# Integrable properties 1 to 4
# Id   cp   ncp   Name  Z   mult     Volume            Pop             Lap          electrons
  1    1    1      O    8   --   6.25251039E+01  8.48730762E+00 -2.20346904E+00  6.38655575E+00
  2    2    2      O    8   --   6.24098559E+01  8.33705212E+00 -2.27762443E+00  6.37666499E+00
  3    3    3      O    8   --   6.16518495E+01  8.41689538E+00 -2.44104313E+00  6.44088796E+00
  4    4    4      O    8   --   6.25612014E+01  8.38324239E+00 -2.38613317E+00  6.41324049E+00
  5    5    5      Sr   38  --   1.99364579E+02  3.61440389E+01  3.82205848E+00  9.69872454E+00
  6    6    6      Ba   56  --   2.32700645E+02  5.36273360E+01  3.97346214E+00  9.71470319E+00
  7    7    7      Hg   80  --   1.63731823E+02  7.48655009E+01 -8.50087420E-02  1.94395083E+01
  8    8    8      Pb   82  --   1.94081926E+02  8.06426835E+01  1.59775789E+00  1.55297144E+01
------------------------------------------------------------------------------------------------
  Sum                            1.03902698E+03  2.78904057E+02  1.09706244E-10  7.99999996E+01
```

critic2 took 9.0 s, reading the grids included, with 16 threads (Intel(R) Xeon(R) Processor).

| Element | Valence | Mean N | Hirshfeld charge (e) | Bader charge (e) |
| --- | --- | --- | --- | --- |
| Ba | 10 | 9.715 | +0.285 | +1.523 |
| Sr | 10 | 9.699 | +0.301 | +1.599 |
| Hg | 20 | 19.439 | +0.561 | +0.746 |
| Pb | 16 | 15.530 | +0.470 | +1.137 |
| O | 6 | 6.404 | -0.404 | -1.251 |

The nominal charges are oxidation states that were assumed with the composition, and not calculated, so they need not be this structure's. Against them the mean Bader charges are Ba +1.52 for +2 (76%), Sr +1.60 for +2 (80%), Hg +0.75 for +2 (37%), Pb +1.14 for +2 (57%) and O -1.25 for -2 (63%).

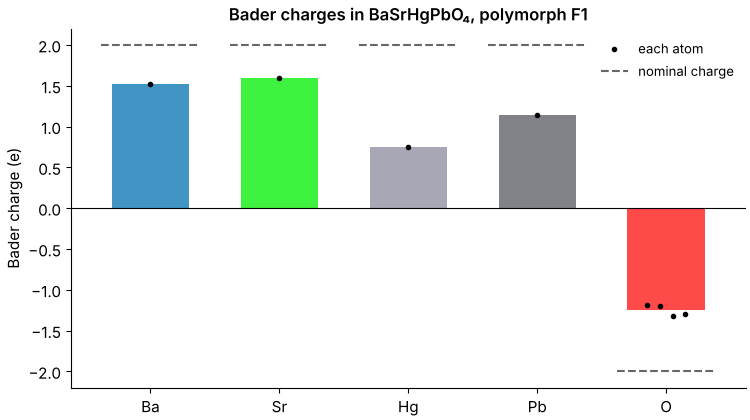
The Bader charge of each atom (dots) and each element's mean (bars), with the assumed nominal charges (dashed).

Neighbours are pairs with no third atom in the sphere that they span, and within 1.2 times either atom's nearest distance, with each distance scaled by the two covalent radii. A contact with under a fifth of the density of the densest one between the same elements is left out, as is one whose line dips twice. Along each pair's straight line the density of all electrons was interpolated, and its least value found. That lies close to the bond critical point of an unbent bond. It is low where closed shells touch, and higher where electrons are shared. Its place divides the distance into two radii.

| Pair | Distance (Å) | In the cell | Least density (e/Å³) | First radius (Å) | Second radius (Å) |
| --- | --- | --- | --- | --- | --- |
| Hg–O1 | 1.981 | 1 | 0.946 | 1.07 | 0.91 |
| Hg–O2 | 1.999 | 1 | 0.909 | 1.08 | 0.92 |
| Pb–O3 | 2.129 | 1 | 0.678 | 1.13 | 1.00 |
| Pb–O4 | 2.329 | 2 | 0.440 | 1.23 | 1.09 |
| Sr–O3 | 2.435 | 1 | 0.281 | 1.27 | 1.17 |
| Sr–O1 | 2.512 | 2 | 0.245 | 1.31 | 1.21 |
| Sr–O4 | 2.536 | 1 | 0.234 | 1.32 | 1.22 |
| Sr–O2 | 2.635 | 2 | 0.189 | 1.37 | 1.26 |
| Ba–O3 | 2.561 | 2 | 0.298 | 1.38 | 1.18 |
| Ba–O1 | 2.688 | 1 | 0.214 | 1.45 | 1.24 |
| Ba–O4 | 2.732 | 1 | 0.210 | 1.48 | 1.26 |
| Ba–O2 | 2.869 | 2 | 0.163 | 1.55 | 1.32 |
| Ba–Pb | 3.676 | 2 | 0.071 | 1.80 | 1.87 |
| Ba–Sr | 3.785 | 1 | 0.036 | 2.01 | 1.78 |

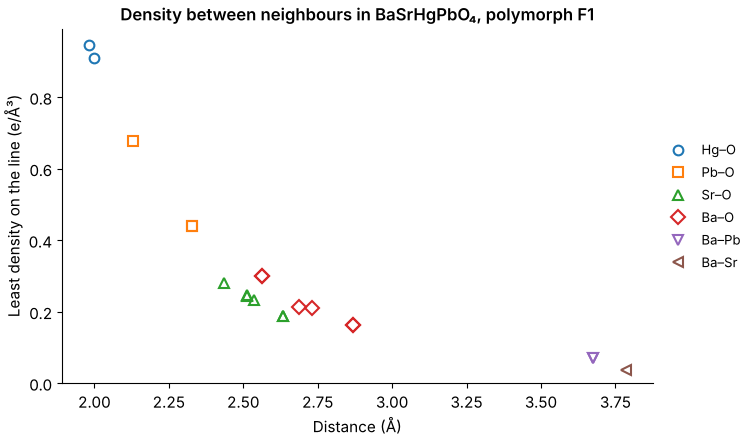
The least electron density on the straight line between each pair of neighbours, against their distance.

This is the density in e/Å³ along the densest contact of each pair of elements, against the share of the way from the first atom to the second.

| Share | Hg–O, 1.98 Å | Pb–O, 2.13 Å | Sr–O, 2.43 Å | Ba–O, 2.56 Å | Ba–Pb, 3.68 Å | Ba–Sr, 3.78 Å |
| --- | --- | --- | --- | --- | --- | --- |
| 0.15 | 83.4 | 57.5 | 19.1 | 31 | 6.53 | 5.69 |
| 0.20 | 25.8 | 22 | 5.44 | 9.3 | 2.18 | 1.99 |
| 0.25 | 13.3 | 11.5 | 3.09 | 3.4 | 1.15 | 1.02 |
| 0.30 | 7.15 | 5.75 | 1.95 | 1.88 | 0.579 | 0.49 |
| 0.35 | 3.77 | 2.86 | 1.15 | 1.19 | 0.275 | 0.222 |
| 0.40 | 2.09 | 1.52 | 0.662 | 0.748 | 0.135 | 0.103 |
| 0.45 | 1.32 | 0.935 | 0.398 | 0.473 | 0.0808 | 0.0546 |
| 0.50 | 1.01 | 0.711 | 0.291 | 0.333 | 0.0724 | 0.0381 |
| 0.55 | 0.95 | 0.688 | 0.294 | 0.3 | 0.0953 | 0.0375 |
| 0.60 | 1.08 | 0.814 | 0.394 | 0.363 | 0.153 | 0.0546 |
| 0.65 | 1.41 | 1.12 | 0.616 | 0.541 | 0.27 | 0.114 |
| 0.70 | 1.97 | 1.67 | 1.05 | 0.911 | 0.519 | 0.286 |
| 0.75 | 2.84 | 2.57 | 1.83 | 1.62 | 1.14 | 0.743 |
| 0.80 | 4.06 | 3.93 | 3.16 | 2.88 | 3.12 | 1.77 |
| 0.85 | 5.61 | 5.72 | 5.17 | 4.91 | 10.1 | 3.62 |

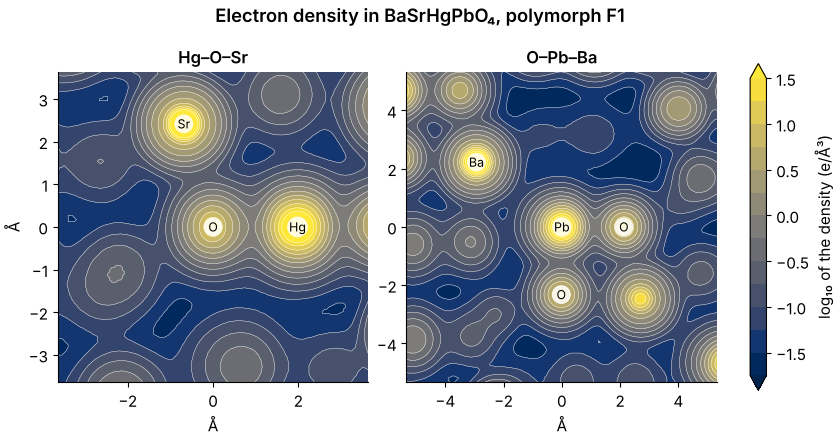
The density of all electrons in planes through Hg–O–Sr and O–Pb–Ba, with contours a quarter of a decade apart. Atoms within 0.35 Å of a plane are labelled.

The electron localisation function, ELF, is near 1 where electrons pair, 0.5 in a uniform gas, and near 0 between closed shells. It was found from the smooth valence orbitals on a grid of 24×40×48 points, so it is only qualitative near a nucleus, and means nothing inside the cores. These are its values along the same lines.

| Share | Hg–O | Pb–O | Sr–O | Ba–O | Ba–Pb | Ba–Sr |
| --- | --- | --- | --- | --- | --- | --- |
| 0.25 | 0.56 | 0.16 | 0.88 | 0.86 | 0.90 | 0.88 |
| 0.30 | 0.50 | 0.15 | 0.88 | 0.89 | 0.84 | 0.79 |
| 0.35 | 0.41 | 0.21 | 0.82 | 0.86 | 0.65 | 0.54 |
| 0.40 | 0.31 | 0.30 | 0.59 | 0.74 | 0.25 | 0.18 |
| 0.45 | 0.25 | 0.32 | 0.24 | 0.46 | 0.06 | 0.04 |
| 0.50 | 0.25 | 0.29 | 0.10 | 0.18 | 0.06 | 0.02 |
| 0.55 | 0.35 | 0.32 | 0.13 | 0.13 | 0.24 | 0.01 |
| 0.60 | 0.54 | 0.49 | 0.35 | 0.28 | 0.51 | 0.03 |
| 0.65 | 0.71 | 0.69 | 0.65 | 0.57 | 0.54 | 0.14 |
| 0.70 | 0.76 | 0.78 | 0.80 | 0.77 | 0.54 | 0.54 |
| 0.75 | 0.73 | 0.79 | 0.84 | 0.84 | 0.49 | 0.81 |

| Pair | Mean ELF where the density is least |
| --- | --- |
| Hg–O | 0.32 |
| Pb–O | 0.24 |
| Sr–O | 0.08 |
| Ba–O | 0.10 |
| Ba–Pb | 0.06 |
| Ba–Sr | 0.01 |

Its maxima above 0.6 that lie over 0.45 Å from every nucleus mark bonding pairs, lone pairs, or the closed outer shell of an anion or a cation. One this close to a heavy atom can lie inside its core. In a void with almost no density the function is unreliable. Those over 0.5 Å beyond the nearest atom's covalent radius aren't listed. This is the highest beside each site.

| Nearest site | ELF | Fractional position | Distance (Å) | Next nearest | Its distance (Å) |
| --- | --- | --- | --- | --- | --- |
| Ba | 0.92 | 0.417 0.025 0.833 | 0.83 | O3 | 2.12 |
| Sr | 0.89 | 0.125 0.325 0.229 | 0.70 | O1 | 2.13 |
| O2 | 0.87 | 0.750 0.050 0.500 | 0.60 | Hg | 2.19 |
| O1 | 0.87 | 0.458 0.375 0.021 | 0.60 | Hg | 2.16 |
| O4 | 0.87 | 0.250 0.500 0.500 | 0.60 | Sr | 1.94 |
| O3 | 0.86 | 0.125 0.950 0.958 | 0.64 | Sr | 2.22 |
| Pb | 0.65 | 0.875 0.350 0.792 | 1.44 | Ba | 2.54 |
| Hg | 0.61 | 0.583 0.650 0.271 | 0.50 | O1 | 1.69 |

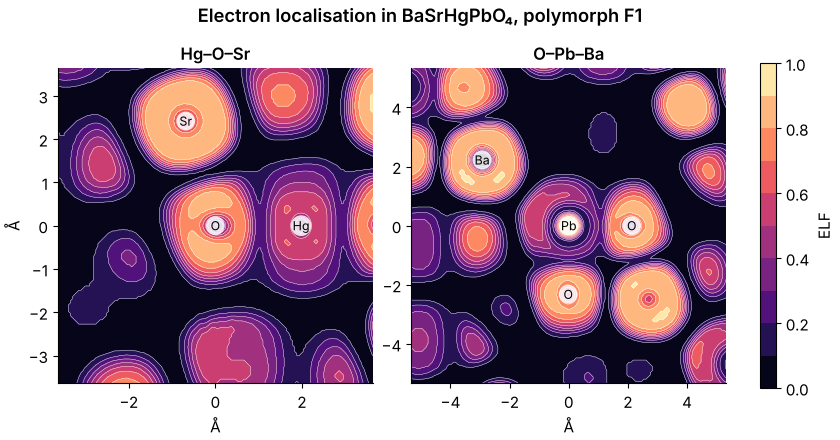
The electron localisation function of the valence electrons in planes through Hg–O–Sr and O–Pb–Ba. Atoms within 0.35 Å of a plane are labelled, and values inside their cores mean nothing. Any specks or ragged edges where the density is low are numerical noise.

VASP averages an electron's electrostatic energy in the smooth density over a small sphere round each nucleus. Between atoms of one element, a lower energy tends to bind the core electrons more tightly. It isn't a core level, which also feels exchange and correlation, and the true shape of the atom's own shells inside its sphere. So calculated core levels can split by more or less. These are VASP's values in eV, with the atoms in order of atomic number.

```
 average (electrostatic) potential at core
       1-119.3776       2-119.5304       3-118.8057       4-119.0175       5 -59.9168
       6 -87.2469       7 -97.2630       8 -56.6748
```

| Site | Energy at the core (eV) | Below the element's mean (eV) | Madelung potential of the Bader charges (V) | Of the nominal charges (V) |
| --- | --- | --- | --- | --- |
| Ba | -87.247 | 0.00 | -13.11 | -18.56 |
| Sr | -59.917 | 0.00 | -15.33 | -21.41 |
| Hg | -97.263 | 0.00 | -9.18 | -19.44 |
| Pb | -56.675 | 0.00 | -11.68 | -19.30 |
| O1 | -119.378 | +0.19 | +11.64 | +19.66 |
| O2 | -119.530 | +0.35 | +12.14 | +20.07 |
| O3 | -118.806 | -0.38 | +12.35 | +18.05 |
| O4 | -119.017 | -0.17 | +11.70 | +18.54 |

The Madelung potentials are Ewald sums over point charges at the other nuclei. A higher one binds electrons more tightly, but it leaves out the atom's own charge and the shapes of its neighbours, so it need not follow small shifts. Their energy, E = ½ Σ qV, is -7.78 eV per atom with the Bader charges and -19.38 with the nominal ones.
